# The melt: density, structure, diffusion and viscosity: CaAlSClO, polymorph S2

The nominal charges in CaAlSClO are Ca +2, Al +3, S -2, Cl -1 and O -2.

Classical molecular dynamics of the melt in a learned interatomic potential, with diffusion from mean squared displacements and viscosity from the Green–Kubo relation. A melt has no memory of a polymorph, so this holds for the composition. The box holds 240 atoms for 82 ps, so the melt cannot part into two liquids or lose a gas as a real one might, and diffusion in so small a box is somewhat too slow. The nuclei are classical, and the potential has no explicit electrons.

A box of 240 atoms was melted at 2440 K and drawn out into a cube. Copies were run at 1.05, 1.2 and 1.35 times 1410 K, a working value that was set from the runs on polymorph S2 and is not a melting point. Each settled for 12 ps and was measured for 20 ps at zero pressure, and then ran for 50 ps at its mean volume with a weak thermostat. The time step was 2 fs.

A run is left out if it swelled to over 2.5 times the volume of the crystal at rest, as when something boils off, or if its volume drifted steadily by over 6% from the first three tenths of the measured stretch to the last three. So is any run hotter than one that swelled.

| T (K) | Volume over the crystal's | Drift (%) | Kept |
| --- | --- | --- | --- |
| 1480 | 1.11 ± 0.01 | 0.3 | yes |
| 1690 | 1.10 ± 0.01 | -0.4 | yes |
| 1900 | 1.14 ± 0.01 | 1.0 | yes |

## Density and heat capacity

The enthalpy is measured from the crystal at rest, whose volume is 21.02 Å³ per atom. Errors are from five blocks, and are doubled, since a melt's blocks are correlated. The density is 1.66054 × 30.114/V, where 30.114 is the mean atomic mass.

| T set (K) | T found (K) | Enthalpy (meV/atom) | V (Å³/atom) | Density (g/cm³) |
| --- | --- | --- | --- | --- |
| 1480 | 1471 | 515.3 ± 16.8 | 23.24 ± 0.20 | 2.152 ± 0.018 |
| 1690 | 1705 | 590.6 ± 9.7 | 23.22 ± 0.13 | 2.153 ± 0.012 |
| 1900 | 1919 | 668.5 ± 13.1 | 23.86 ± 0.16 | 2.096 ± 0.014 |

A melt that is still settling, or boiling, shows a drift. These are successive tenths of each measured stretch, as the enthalpy and V.

| Tenth | 1480 K | 1690 K | 1900 K |
| --- | --- | --- | --- |
| 1 | 525.7, 23.38 | 602.0, 23.28 | 681.3, 23.73 |
| 2 | 539.8, 23.46 | 608.8, 23.48 | 675.9, 23.95 |
| 3 | 552.6, 23.16 | 580.3, 23.11 | 644.1, 23.77 |
| 4 | 522.9, 22.98 | 581.4, 22.90 | 648.8, 24.10 |
| 5 | 506.2, 22.94 | 573.2, 23.24 | 665.5, 23.83 |
| 6 | 510.5, 22.94 | 588.3, 23.42 | 670.8, 23.28 |
| 7 | 495.1, 23.32 | 586.1, 23.24 | 678.4, 23.73 |
| 8 | 504.9, 23.54 | 590.3, 23.22 | 651.0, 24.12 |
| 9 | 513.6, 23.48 | 598.3, 23.18 | 683.6, 24.25 |
| 10 | 481.3, 23.20 | 597.3, 23.16 | 685.7, 23.82 |

A straight line's slope is Σ (T − T̄) y / Σ (T − T̄)², with the temperatures found, and its error is from the points' errors or their scatter, whichever is larger. With y = ln V the expansion is 5.79/100419 = 58 ± 38 × 10⁻⁶/K, and with y the enthalpy the heat capacity is 34315/100419 = 0.3417 meV/K per atom, or 3.97 ± 0.55 k.

## Structure

g(r) is the density of one element's atoms at a distance r from another's, over their mean density. It was gathered in steps of 0.05 Å, and is printed in steps of 0.1 Å from the first that isn't empty.

At 1480 K:

| r (Å) | O–O | O–Al | O–S | O–Cl | O–Ca | Al–Al | Al–S | Al–Cl | Al–Ca | S–S | S–Cl | S–Ca | Cl–Cl | Cl–Ca | Ca–Ca |
| --- | --- | --- | --- | --- | --- | --- | --- | --- | --- | --- | --- | --- | --- | --- | --- |
| 1.45 | 0 | 0.01 | 0 | 0 | 0 | 0 | 0 | 0 | 0 | 0 | 0 | 0 | 0 | 0 | 0 |
| 1.55 | 0 | 0.85 | 0 | 0 | 0 | 0 | 0 | 0 | 0 | 0 | 0 | 0 | 0 | 0 | 0 |
| 1.65 | 0 | 12.45 | 0 | 0 | 0 | 0 | 0 | 0 | 0 | 0 | 0 | 0 | 0 | 0 | 0 |
| 1.75 | 0 | 25.90 | 0 | 0 | 0 | 0 | 0 | 0 | 0 | 0 | 0 | 0 | 0 | 0 | 0 |
| 1.85 | 0 | 18.74 | 0 | 0 | 0.01 | 0 | 0 | 0 | 0 | 0 | 0 | 0 | 0 | 0 | 0 |
| 1.95 | 0 | 7.20 | 0 | 0 | 0.11 | 0 | 0.22 | 0.06 | 0 | 0 | 0 | 0 | 0 | 0 | 0 |
| 2.05 | 0 | 2.22 | 0 | 0 | 0.56 | 0 | 2.41 | 0.28 | 0 | 0 | 0 | 0 | 0 | 0 | 0 |
| 2.15 | 0.04 | 0.67 | 0 | 0 | 1.37 | 0 | 6.58 | 0.62 | 0 | 0 | 0 | 0 | 0 | 0 | 0 |
| 2.25 | 0.24 | 0.30 | 0 | 0 | 2.09 | 0 | 7.90 | 0.59 | 0 | 0 | 0 | 0.01 | 0 | 0.06 | 0 |
| 2.35 | 0.98 | 0.14 | 0 | 0 | 1.97 | 0.08 | 5.30 | 0.41 | 0 | 0 | 0 | 0.10 | 0 | 0.51 | 0 |
| 2.45 | 2.36 | 0.12 | 0.01 | 0 | 1.51 | 0.34 | 2.75 | 0.22 | 0 | 0 | 0 | 0.70 | 0 | 1.96 | 0 |
| 2.55 | 3.91 | 0.15 | 0.04 | 0.02 | 1.20 | 1.04 | 1.22 | 0.11 | 0 | 0 | 0 | 1.85 | 0 | 3.80 | 0 |
| 2.65 | 5.57 | 0.17 | 0.12 | 0.03 | 0.80 | 1.73 | 0.57 | 0.08 | 0.02 | 0 | 0 | 3.21 | 0 | 4.86 | 0 |
| 2.75 | 7.33 | 0.21 | 0.42 | 0.15 | 0.50 | 1.99 | 0.37 | 0.06 | 0.06 | 0.01 | 0.02 | 3.84 | 0.06 | 4.95 | 0 |
| 2.85 | 7.85 | 0.29 | 0.90 | 0.26 | 0.43 | 2.92 | 0.24 | 0.07 | 0.18 | 0.03 | 0.04 | 3.75 | 0.19 | 4.07 | 0 |
| 2.95 | 6.88 | 0.42 | 1.63 | 0.38 | 0.36 | 3.54 | 0.16 | 0.08 | 0.38 | 0.08 | 0.11 | 2.96 | 0.49 | 3.24 | 0 |
| 3.05 | 5.41 | 0.61 | 2.35 | 0.64 | 0.32 | 4.80 | 0.16 | 0.09 | 0.76 | 0.21 | 0.27 | 2.34 | 0.82 | 2.34 | 0 |
| 3.15 | 3.88 | 0.74 | 2.99 | 0.73 | 0.26 | 5.20 | 0.23 | 0.12 | 1.04 | 0.44 | 0.55 | 1.74 | 1.30 | 1.73 | 0.01 |
| 3.25 | 2.31 | 1.03 | 3.38 | 0.75 | 0.26 | 4.61 | 0.29 | 0.14 | 1.27 | 0.87 | 0.77 | 1.31 | 1.79 | 1.33 | 0.07 |
| 3.35 | 1.55 | 1.26 | 3.52 | 0.76 | 0.27 | 3.97 | 0.32 | 0.17 | 1.49 | 1.44 | 1.01 | 0.96 | 2.23 | 1.08 | 0.12 |
| 3.45 | 1.15 | 1.59 | 3.01 | 0.73 | 0.27 | 2.66 | 0.46 | 0.25 | 1.54 | 2.06 | 1.29 | 0.78 | 2.36 | 0.82 | 0.24 |
| 3.55 | 0.92 | 1.76 | 2.47 | 0.60 | 0.33 | 1.67 | 0.54 | 0.28 | 1.49 | 2.54 | 1.46 | 0.56 | 2.45 | 0.75 | 0.34 |
| 3.65 | 0.76 | 1.91 | 1.80 | 0.57 | 0.38 | 1.19 | 0.66 | 0.35 | 1.57 | 2.49 | 1.58 | 0.57 | 2.54 | 0.57 | 0.57 |
| 3.75 | 0.64 | 2.03 | 1.38 | 0.53 | 0.43 | 0.98 | 0.78 | 0.44 | 1.39 | 2.47 | 1.61 | 0.50 | 2.55 | 0.53 | 0.82 |
| 3.85 | 0.61 | 2.07 | 1.08 | 0.53 | 0.51 | 0.74 | 0.92 | 0.48 | 1.31 | 2.32 | 1.57 | 0.45 | 2.25 | 0.56 | 0.98 |
| 3.95 | 0.67 | 2.33 | 0.85 | 0.50 | 0.57 | 0.76 | 1.03 | 0.56 | 1.18 | 2.17 | 1.51 | 0.47 | 2.11 | 0.54 | 1.23 |
| 4.05 | 0.66 | 2.37 | 0.74 | 0.46 | 0.64 | 0.69 | 1.16 | 0.62 | 1.06 | 1.79 | 1.37 | 0.46 | 1.91 | 0.53 | 1.43 |
| 4.15 | 0.76 | 2.64 | 0.66 | 0.45 | 0.73 | 0.72 | 1.29 | 0.66 | 1.00 | 1.38 | 1.30 | 0.44 | 1.65 | 0.54 | 1.65 |
| 4.25 | 0.75 | 2.53 | 0.65 | 0.48 | 0.77 | 0.74 | 1.36 | 0.65 | 0.96 | 1.23 | 1.23 | 0.48 | 1.56 | 0.56 | 1.64 |
| 4.35 | 0.92 | 2.45 | 0.65 | 0.51 | 0.92 | 0.77 | 1.53 | 0.71 | 0.94 | 1.07 | 1.09 | 0.58 | 1.37 | 0.60 | 1.79 |
| 4.45 | 1.03 | 2.25 | 0.63 | 0.47 | 0.99 | 0.80 | 1.59 | 0.73 | 0.87 | 0.92 | 1.01 | 0.54 | 1.31 | 0.68 | 1.70 |
| 4.55 | 1.24 | 1.92 | 0.65 | 0.50 | 1.05 | 0.87 | 1.65 | 0.74 | 0.91 | 0.92 | 0.94 | 0.60 | 1.23 | 0.67 | 1.75 |
| 4.65 | 1.40 | 1.70 | 0.66 | 0.53 | 1.13 | 0.92 | 1.75 | 0.79 | 0.84 | 0.77 | 0.86 | 0.66 | 1.16 | 0.72 | 1.73 |
| 4.75 | 1.53 | 1.42 | 0.74 | 0.54 | 1.14 | 0.97 | 1.63 | 0.76 | 0.79 | 0.75 | 0.84 | 0.74 | 1.13 | 0.75 | 1.60 |
| 4.85 | 1.68 | 1.22 | 0.81 | 0.54 | 1.13 | 1.09 | 1.63 | 0.83 | 0.77 | 0.72 | 0.79 | 0.82 | 1.05 | 0.82 | 1.60 |
| 4.95 | 1.78 | 1.11 | 0.86 | 0.61 | 1.15 | 1.20 | 1.46 | 0.86 | 0.74 | 0.68 | 0.76 | 0.83 | 1.02 | 0.88 | 1.56 |
| 5.05 | 1.80 | 1.02 | 0.96 | 0.60 | 1.12 | 1.28 | 1.34 | 0.89 | 0.74 | 0.66 | 0.76 | 0.88 | 1.06 | 0.90 | 1.48 |
| 5.15 | 1.80 | 0.87 | 1.07 | 0.67 | 1.13 | 1.38 | 1.23 | 0.88 | 0.74 | 0.78 | 0.83 | 1.00 | 1.03 | 0.95 | 1.36 |
| 5.25 | 1.83 | 0.85 | 1.15 | 0.67 | 1.07 | 1.45 | 1.06 | 0.85 | 0.76 | 0.71 | 0.83 | 1.00 | 1.04 | 0.97 | 1.30 |
| 5.35 | 1.73 | 0.83 | 1.24 | 0.68 | 1.01 | 1.48 | 1.01 | 0.95 | 0.74 | 0.77 | 0.83 | 1.05 | 1.05 | 1.04 | 1.19 |
| 5.45 | 1.68 | 0.81 | 1.31 | 0.75 | 0.98 | 1.43 | 0.97 | 0.98 | 0.76 | 0.76 | 0.84 | 1.10 | 1.03 | 1.08 | 1.12 |
| 5.55 | 1.59 | 0.81 | 1.41 | 0.72 | 1.00 | 1.50 | 0.90 | 0.99 | 0.77 | 0.79 | 0.84 | 1.13 | 0.96 | 1.13 | 1.05 |
| 5.65 | 1.45 | 0.87 | 1.48 | 0.81 | 0.98 | 1.40 | 0.91 | 0.96 | 0.82 | 0.88 | 0.88 | 1.12 | 0.97 | 1.21 | 0.98 |
| 5.75 | 1.37 | 0.93 | 1.43 | 0.78 | 0.99 | 1.43 | 0.82 | 0.91 | 0.89 | 0.87 | 0.88 | 1.14 | 0.92 | 1.24 | 0.86 |
| 5.85 | 1.25 | 0.97 | 1.45 | 0.83 | 0.97 | 1.44 | 0.87 | 0.92 | 0.88 | 0.90 | 0.81 | 1.15 | 0.90 | 1.25 | 0.81 |
| 5.95 | 1.14 | 1.03 | 1.37 | 0.89 | 0.92 | 1.40 | 0.85 | 0.93 | 0.96 | 0.95 | 0.84 | 1.17 | 0.91 | 1.32 | 0.75 |

At 1690 K:

| r (Å) | O–O | O–Al | O–S | O–Cl | O–Ca | Al–Al | Al–S | Al–Cl | Al–Ca | S–S | S–Cl | S–Ca | Cl–Cl | Cl–Ca | Ca–Ca |
| --- | --- | --- | --- | --- | --- | --- | --- | --- | --- | --- | --- | --- | --- | --- | --- |
| 1.45 | 0 | 0.01 | 0 | 0 | 0 | 0 | 0 | 0 | 0 | 0 | 0 | 0 | 0 | 0 | 0 |
| 1.55 | 0 | 1.19 | 0 | 0 | 0 | 0 | 0 | 0 | 0 | 0 | 0 | 0 | 0 | 0 | 0 |
| 1.65 | 0 | 12.56 | 0 | 0 | 0 | 0 | 0 | 0 | 0 | 0 | 0 | 0 | 0 | 0 | 0 |
| 1.75 | 0 | 24.99 | 0 | 0 | 0 | 0 | 0 | 0 | 0 | 0 | 0 | 0 | 0 | 0 | 0 |
| 1.85 | 0 | 18.21 | 0 | 0 | 0 | 0 | 0 | 0 | 0 | 0 | 0 | 0 | 0 | 0 | 0 |
| 1.95 | 0 | 7.10 | 0 | 0 | 0.10 | 0 | 0.31 | 0.06 | 0 | 0 | 0 | 0 | 0 | 0 | 0 |
| 2.05 | 0 | 2.60 | 0 | 0 | 0.59 | 0 | 2.45 | 0.36 | 0 | 0 | 0 | 0 | 0 | 0 | 0 |
| 2.15 | 0.03 | 1.05 | 0 | 0 | 1.29 | 0 | 6.35 | 0.61 | 0 | 0 | 0 | 0 | 0 | 0.01 | 0 |
| 2.25 | 0.22 | 0.39 | 0 | 0 | 1.86 | 0.01 | 7.13 | 0.61 | 0 | 0 | 0 | 0.02 | 0 | 0.11 | 0 |
| 2.35 | 0.99 | 0.22 | 0 | 0 | 1.87 | 0.07 | 5.11 | 0.46 | 0 | 0 | 0 | 0.19 | 0 | 0.67 | 0 |
| 2.45 | 2.22 | 0.20 | 0 | 0 | 1.49 | 0.40 | 2.73 | 0.32 | 0 | 0 | 0 | 0.89 | 0 | 2.17 | 0 |
| 2.55 | 3.65 | 0.14 | 0.06 | 0.04 | 1.18 | 1.08 | 1.30 | 0.23 | 0 | 0 | 0 | 2.15 | 0 | 3.71 | 0 |
| 2.65 | 5.36 | 0.17 | 0.19 | 0.09 | 0.80 | 1.63 | 0.75 | 0.12 | 0.01 | 0 | 0.01 | 3.20 | 0.01 | 4.55 | 0 |
| 2.75 | 6.22 | 0.24 | 0.57 | 0.21 | 0.58 | 2.38 | 0.36 | 0.13 | 0.08 | 0 | 0.03 | 3.55 | 0.12 | 4.36 | 0 |
| 2.85 | 6.53 | 0.25 | 1.07 | 0.34 | 0.46 | 3.11 | 0.27 | 0.13 | 0.19 | 0.04 | 0.06 | 3.49 | 0.27 | 3.74 | 0 |
| 2.95 | 6.42 | 0.42 | 1.94 | 0.55 | 0.36 | 3.71 | 0.22 | 0.12 | 0.38 | 0.10 | 0.21 | 2.90 | 0.56 | 3.01 | 0 |
| 3.05 | 5.14 | 0.53 | 2.56 | 0.64 | 0.33 | 4.43 | 0.23 | 0.11 | 0.66 | 0.23 | 0.39 | 2.31 | 0.97 | 2.37 | 0.02 |
| 3.15 | 3.91 | 0.75 | 3.28 | 0.74 | 0.31 | 4.85 | 0.25 | 0.16 | 1.02 | 0.54 | 0.60 | 1.69 | 1.35 | 1.76 | 0.03 |
| 3.25 | 2.66 | 0.97 | 3.60 | 0.81 | 0.26 | 4.59 | 0.32 | 0.19 | 1.27 | 0.81 | 0.85 | 1.39 | 1.91 | 1.29 | 0.11 |
| 3.35 | 1.61 | 1.29 | 3.46 | 0.72 | 0.28 | 3.57 | 0.40 | 0.24 | 1.41 | 1.29 | 1.15 | 1.01 | 2.07 | 1.09 | 0.18 |
| 3.45 | 1.15 | 1.52 | 3.06 | 0.68 | 0.31 | 2.73 | 0.47 | 0.30 | 1.58 | 1.80 | 1.46 | 0.80 | 2.20 | 0.88 | 0.27 |
| 3.55 | 0.79 | 1.64 | 2.49 | 0.59 | 0.35 | 1.77 | 0.59 | 0.32 | 1.47 | 2.06 | 1.49 | 0.63 | 2.35 | 0.81 | 0.40 |
| 3.65 | 0.76 | 1.84 | 2.03 | 0.53 | 0.37 | 1.32 | 0.72 | 0.38 | 1.43 | 2.29 | 1.58 | 0.60 | 2.32 | 0.70 | 0.59 |
| 3.75 | 0.69 | 1.94 | 1.48 | 0.56 | 0.41 | 0.94 | 0.90 | 0.39 | 1.41 | 2.20 | 1.60 | 0.55 | 2.41 | 0.67 | 0.82 |
| 3.85 | 0.66 | 2.09 | 1.12 | 0.44 | 0.50 | 0.83 | 0.98 | 0.48 | 1.27 | 2.05 | 1.56 | 0.51 | 2.07 | 0.61 | 1.05 |
| 3.95 | 0.66 | 2.10 | 0.90 | 0.46 | 0.59 | 0.72 | 1.09 | 0.50 | 1.22 | 1.93 | 1.45 | 0.51 | 1.96 | 0.61 | 1.27 |
| 4.05 | 0.75 | 2.40 | 0.75 | 0.42 | 0.62 | 0.78 | 1.29 | 0.57 | 1.05 | 1.64 | 1.28 | 0.46 | 1.86 | 0.62 | 1.33 |
| 4.15 | 0.79 | 2.47 | 0.67 | 0.43 | 0.72 | 0.75 | 1.30 | 0.57 | 1.07 | 1.33 | 1.29 | 0.53 | 1.74 | 0.61 | 1.49 |
| 4.25 | 0.84 | 2.48 | 0.64 | 0.47 | 0.78 | 0.75 | 1.36 | 0.67 | 1.05 | 1.19 | 1.23 | 0.51 | 1.55 | 0.61 | 1.68 |
| 4.35 | 0.93 | 2.45 | 0.59 | 0.43 | 0.86 | 0.76 | 1.47 | 0.72 | 0.96 | 1.03 | 1.09 | 0.53 | 1.35 | 0.65 | 1.68 |
| 4.45 | 1.14 | 2.22 | 0.61 | 0.50 | 0.97 | 0.84 | 1.53 | 0.74 | 0.95 | 0.94 | 0.99 | 0.58 | 1.32 | 0.64 | 1.69 |
| 4.55 | 1.18 | 2.08 | 0.65 | 0.47 | 0.99 | 0.94 | 1.59 | 0.77 | 0.87 | 0.82 | 0.95 | 0.65 | 1.20 | 0.72 | 1.63 |
| 4.65 | 1.42 | 1.73 | 0.67 | 0.55 | 1.12 | 0.98 | 1.59 | 0.75 | 0.84 | 0.78 | 0.92 | 0.68 | 1.16 | 0.76 | 1.69 |
| 4.75 | 1.50 | 1.53 | 0.73 | 0.52 | 1.12 | 1.09 | 1.55 | 0.82 | 0.80 | 0.78 | 0.87 | 0.72 | 1.11 | 0.77 | 1.54 |
| 4.85 | 1.59 | 1.28 | 0.81 | 0.55 | 1.16 | 1.12 | 1.57 | 0.85 | 0.81 | 0.68 | 0.83 | 0.77 | 1.03 | 0.83 | 1.55 |
| 4.95 | 1.68 | 1.13 | 0.85 | 0.59 | 1.18 | 1.30 | 1.44 | 0.87 | 0.75 | 0.72 | 0.78 | 0.86 | 1.11 | 0.86 | 1.42 |
| 5.05 | 1.81 | 1.03 | 0.96 | 0.59 | 1.14 | 1.31 | 1.31 | 0.88 | 0.71 | 0.72 | 0.83 | 0.88 | 1.10 | 0.91 | 1.43 |
| 5.15 | 1.84 | 0.97 | 1.05 | 0.62 | 1.13 | 1.27 | 1.19 | 0.90 | 0.76 | 0.78 | 0.80 | 0.95 | 1.00 | 0.94 | 1.40 |
| 5.25 | 1.82 | 0.94 | 1.17 | 0.65 | 1.08 | 1.48 | 1.11 | 0.89 | 0.71 | 0.78 | 0.82 | 0.94 | 1.02 | 1.04 | 1.28 |
| 5.35 | 1.75 | 0.87 | 1.24 | 0.68 | 1.07 | 1.40 | 1.08 | 0.91 | 0.73 | 0.89 | 0.83 | 1.03 | 1.07 | 1.03 | 1.22 |
| 5.45 | 1.72 | 0.88 | 1.30 | 0.76 | 1.00 | 1.41 | 0.98 | 0.88 | 0.76 | 0.87 | 0.82 | 1.00 | 0.97 | 1.09 | 1.16 |
| 5.55 | 1.60 | 0.91 | 1.33 | 0.74 | 1.00 | 1.48 | 0.93 | 0.90 | 0.81 | 0.93 | 0.85 | 1.06 | 0.96 | 1.17 | 1.07 |
| 5.65 | 1.58 | 0.89 | 1.37 | 0.82 | 0.98 | 1.52 | 0.88 | 0.91 | 0.79 | 0.91 | 0.85 | 1.08 | 1.02 | 1.21 | 1.06 |
| 5.75 | 1.44 | 0.93 | 1.40 | 0.84 | 0.96 | 1.51 | 0.89 | 0.88 | 0.84 | 0.97 | 0.81 | 1.07 | 0.90 | 1.24 | 0.92 |
| 5.85 | 1.31 | 0.99 | 1.37 | 0.87 | 0.96 | 1.42 | 0.88 | 0.88 | 0.89 | 1.01 | 0.87 | 1.08 | 0.95 | 1.26 | 0.93 |
| 5.95 | 1.24 | 1.06 | 1.31 | 0.88 | 0.91 | 1.36 | 0.88 | 0.87 | 0.90 | 1.12 | 0.90 | 1.11 | 0.97 | 1.25 | 0.85 |

At 1900 K:

| r (Å) | O–O | O–Al | O–S | O–Cl | O–Ca | Al–Al | Al–S | Al–Cl | Al–Ca | S–S | S–Cl | S–Ca | Cl–Cl | Cl–Ca | Ca–Ca |
| --- | --- | --- | --- | --- | --- | --- | --- | --- | --- | --- | --- | --- | --- | --- | --- |
| 1.45 | 0 | 0.03 | 0 | 0 | 0 | 0 | 0 | 0 | 0 | 0 | 0 | 0 | 0 | 0 | 0 |
| 1.55 | 0 | 1.79 | 0 | 0 | 0 | 0 | 0 | 0 | 0 | 0 | 0 | 0 | 0 | 0 | 0 |
| 1.65 | 0 | 14.02 | 0 | 0 | 0 | 0 | 0 | 0 | 0 | 0 | 0 | 0 | 0 | 0 | 0 |
| 1.75 | 0 | 23.19 | 0 | 0 | 0 | 0 | 0 | 0 | 0 | 0 | 0 | 0 | 0 | 0 | 0 |
| 1.85 | 0 | 15.58 | 0 | 0 | 0.01 | 0 | 0.02 | 0.01 | 0 | 0 | 0 | 0 | 0 | 0 | 0 |
| 1.95 | 0 | 6.68 | 0 | 0 | 0.23 | 0 | 0.42 | 0.09 | 0 | 0 | 0 | 0 | 0 | 0 | 0 |
| 2.05 | 0 | 2.56 | 0 | 0 | 0.91 | 0 | 2.68 | 0.44 | 0 | 0 | 0 | 0 | 0 | 0 | 0 |
| 2.15 | 0.05 | 1.06 | 0 | 0 | 1.88 | 0 | 6.50 | 0.77 | 0 | 0 | 0 | 0 | 0 | 0 | 0 |
| 2.25 | 0.29 | 0.47 | 0 | 0 | 2.27 | 0.01 | 7.35 | 0.91 | 0 | 0 | 0 | 0.04 | 0 | 0.15 | 0 |
| 2.35 | 0.91 | 0.23 | 0 | 0 | 2.21 | 0.11 | 5.37 | 0.66 | 0 | 0 | 0 | 0.22 | 0 | 0.81 | 0 |
| 2.45 | 2.06 | 0.20 | 0.01 | 0.01 | 1.79 | 0.36 | 3.15 | 0.45 | 0 | 0 | 0 | 0.86 | 0 | 2.08 | 0 |
| 2.55 | 3.42 | 0.17 | 0.06 | 0.06 | 1.30 | 0.87 | 1.54 | 0.29 | 0 | 0 | 0 | 1.96 | 0.01 | 3.60 | 0 |
| 2.65 | 4.34 | 0.20 | 0.25 | 0.13 | 1.02 | 1.46 | 0.78 | 0.23 | 0.02 | 0 | 0.02 | 3.05 | 0.02 | 4.18 | 0 |
| 2.75 | 5.68 | 0.21 | 0.59 | 0.27 | 0.86 | 1.83 | 0.44 | 0.17 | 0.09 | 0.04 | 0.04 | 3.55 | 0.17 | 4.23 | 0 |
| 2.85 | 6.56 | 0.25 | 1.13 | 0.49 | 0.54 | 2.55 | 0.29 | 0.13 | 0.31 | 0.08 | 0.08 | 3.23 | 0.24 | 3.51 | 0 |
| 2.95 | 6.14 | 0.36 | 1.78 | 0.66 | 0.51 | 3.40 | 0.28 | 0.16 | 0.59 | 0.17 | 0.22 | 2.71 | 0.59 | 2.99 | 0.01 |
| 3.05 | 4.92 | 0.47 | 2.51 | 0.78 | 0.42 | 3.75 | 0.26 | 0.14 | 0.92 | 0.31 | 0.40 | 2.23 | 0.88 | 2.13 | 0.02 |
| 3.15 | 3.67 | 0.65 | 3.03 | 0.88 | 0.37 | 4.22 | 0.24 | 0.20 | 1.12 | 0.62 | 0.66 | 1.62 | 1.34 | 1.71 | 0.05 |
| 3.25 | 2.51 | 0.85 | 3.27 | 0.90 | 0.38 | 4.07 | 0.34 | 0.23 | 1.49 | 1.15 | 0.87 | 1.26 | 1.76 | 1.32 | 0.10 |
| 3.35 | 1.65 | 1.01 | 3.17 | 0.88 | 0.34 | 3.39 | 0.37 | 0.25 | 1.67 | 1.59 | 1.12 | 1.11 | 2.06 | 1.10 | 0.22 |
| 3.45 | 1.26 | 1.24 | 2.82 | 0.90 | 0.34 | 2.57 | 0.41 | 0.32 | 1.67 | 1.99 | 1.28 | 0.87 | 2.26 | 0.95 | 0.34 |
| 3.55 | 0.90 | 1.43 | 2.36 | 0.78 | 0.35 | 1.67 | 0.53 | 0.35 | 1.78 | 2.29 | 1.44 | 0.69 | 2.35 | 0.86 | 0.48 |
| 3.65 | 0.78 | 1.56 | 1.79 | 0.67 | 0.43 | 1.22 | 0.69 | 0.43 | 1.54 | 2.32 | 1.56 | 0.60 | 2.34 | 0.75 | 0.60 |
| 3.75 | 0.72 | 1.77 | 1.50 | 0.63 | 0.47 | 0.93 | 0.76 | 0.46 | 1.45 | 2.30 | 1.42 | 0.56 | 2.14 | 0.69 | 0.92 |
| 3.85 | 0.74 | 1.90 | 1.12 | 0.61 | 0.58 | 0.92 | 0.90 | 0.53 | 1.35 | 2.28 | 1.35 | 0.51 | 2.01 | 0.62 | 1.02 |
| 3.95 | 0.77 | 1.98 | 0.91 | 0.58 | 0.61 | 0.83 | 1.00 | 0.59 | 1.23 | 2.00 | 1.30 | 0.51 | 1.86 | 0.66 | 1.16 |
| 4.05 | 0.79 | 2.17 | 0.74 | 0.56 | 0.70 | 0.80 | 1.13 | 0.64 | 1.21 | 1.75 | 1.17 | 0.53 | 1.74 | 0.65 | 1.34 |
| 4.15 | 0.76 | 2.20 | 0.69 | 0.55 | 0.77 | 0.69 | 1.21 | 0.65 | 1.07 | 1.41 | 1.12 | 0.52 | 1.75 | 0.59 | 1.45 |
| 4.25 | 0.88 | 2.29 | 0.63 | 0.51 | 0.83 | 0.79 | 1.29 | 0.69 | 0.94 | 1.29 | 1.06 | 0.56 | 1.55 | 0.62 | 1.46 |
| 4.35 | 0.96 | 2.16 | 0.64 | 0.54 | 0.91 | 0.72 | 1.37 | 0.72 | 1.00 | 1.14 | 0.98 | 0.61 | 1.46 | 0.63 | 1.51 |
| 4.45 | 1.04 | 2.12 | 0.63 | 0.54 | 1.02 | 0.86 | 1.48 | 0.76 | 0.91 | 1.00 | 0.96 | 0.59 | 1.40 | 0.68 | 1.56 |
| 4.55 | 1.12 | 1.84 | 0.72 | 0.55 | 1.05 | 0.84 | 1.52 | 0.79 | 0.92 | 0.95 | 0.87 | 0.66 | 1.33 | 0.70 | 1.53 |
| 4.65 | 1.26 | 1.67 | 0.68 | 0.56 | 1.15 | 0.90 | 1.52 | 0.86 | 0.87 | 0.88 | 0.80 | 0.68 | 1.26 | 0.77 | 1.55 |
| 4.75 | 1.31 | 1.43 | 0.73 | 0.61 | 1.19 | 0.95 | 1.58 | 0.87 | 0.86 | 0.75 | 0.80 | 0.76 | 1.17 | 0.82 | 1.50 |
| 4.85 | 1.47 | 1.27 | 0.79 | 0.61 | 1.21 | 1.02 | 1.56 | 0.87 | 0.88 | 0.84 | 0.74 | 0.82 | 1.05 | 0.84 | 1.50 |
| 4.95 | 1.55 | 1.14 | 0.85 | 0.61 | 1.16 | 1.13 | 1.43 | 0.86 | 0.76 | 0.84 | 0.75 | 0.86 | 1.13 | 0.86 | 1.37 |
| 5.05 | 1.65 | 1.05 | 0.90 | 0.67 | 1.13 | 1.12 | 1.37 | 0.89 | 0.78 | 0.73 | 0.75 | 0.91 | 1.12 | 0.88 | 1.37 |
| 5.15 | 1.73 | 1.00 | 0.98 | 0.68 | 1.12 | 1.25 | 1.32 | 0.89 | 0.73 | 0.83 | 0.81 | 0.91 | 1.13 | 0.98 | 1.30 |
| 5.25 | 1.81 | 1.00 | 1.10 | 0.66 | 1.09 | 1.30 | 1.20 | 0.90 | 0.73 | 0.85 | 0.77 | 0.98 | 1.06 | 1.00 | 1.23 |
| 5.35 | 1.66 | 0.97 | 1.13 | 0.75 | 1.09 | 1.36 | 1.14 | 0.94 | 0.71 | 0.83 | 0.83 | 1.04 | 1.07 | 1.03 | 1.21 |
| 5.45 | 1.62 | 0.95 | 1.23 | 0.74 | 1.08 | 1.37 | 1.11 | 0.89 | 0.76 | 0.89 | 0.84 | 1.02 | 1.05 | 1.11 | 1.09 |
| 5.55 | 1.57 | 0.93 | 1.28 | 0.78 | 1.04 | 1.39 | 1.03 | 0.91 | 0.78 | 0.93 | 0.82 | 1.06 | 0.96 | 1.10 | 1.08 |
| 5.65 | 1.48 | 0.94 | 1.30 | 0.82 | 1.00 | 1.42 | 0.99 | 0.94 | 0.83 | 0.98 | 0.81 | 1.07 | 0.99 | 1.13 | 1.04 |
| 5.75 | 1.38 | 0.96 | 1.32 | 0.87 | 0.98 | 1.43 | 0.99 | 0.90 | 0.88 | 1.01 | 0.84 | 1.11 | 1.03 | 1.16 | 0.92 |
| 5.85 | 1.29 | 0.98 | 1.37 | 0.83 | 1.00 | 1.41 | 0.98 | 0.85 | 0.92 | 1.02 | 0.87 | 1.05 | 0.95 | 1.21 | 0.90 |
| 5.95 | 1.28 | 1.08 | 1.34 | 0.85 | 0.97 | 1.36 | 0.94 | 0.87 | 0.91 | 1.04 | 0.85 | 1.11 | 0.99 | 1.23 | 0.86 |

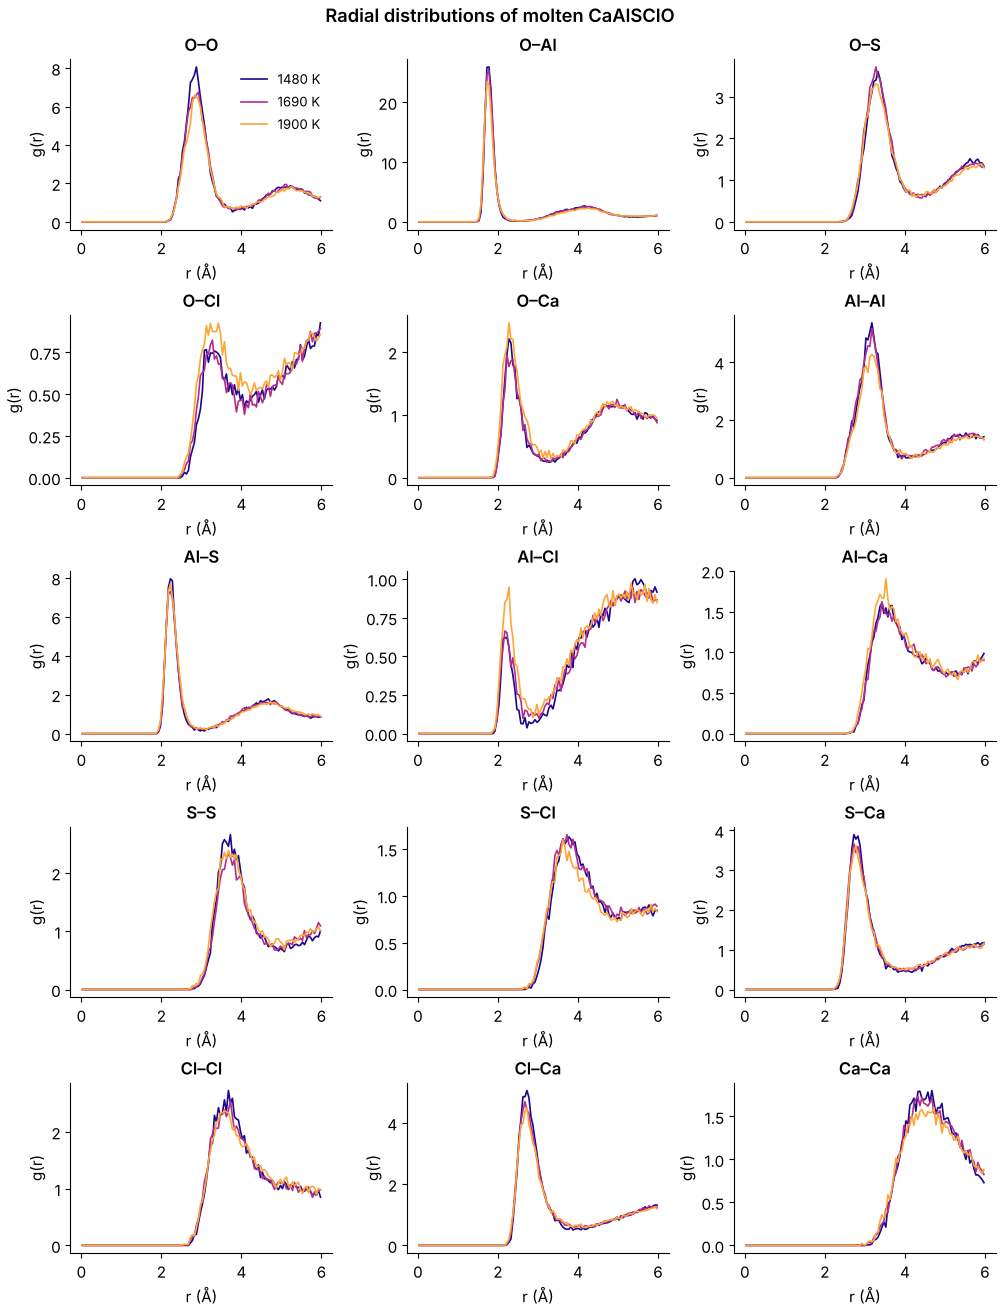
The radial distribution of each pair of elements in molten CaAlSClO, at 1480, 1690 and 1900 K.

The number of neighbours is the integral of 4πr²ρ g(r) out to the minimum after the first peak, on the finer steps. A peak under 0.8 doesn't count, and a pair is left out unless g(r), smoothed, then falls to under 1 and under 0.6 of the peak within the range gathered.

| T (K) | Pair | Peak (Å) | Height | Minimum (Å) | Of the second round the first | Of the first round the second |
| --- | --- | --- | --- | --- | --- | --- |
| 1480 | O–O | 2.88 | 8.1 | 3.85 | 4.80 | 4.80 |
| 1690 | O–O | 2.93 | 6.7 | 3.90 | 4.58 | 4.58 |
| 1900 | O–O | 2.83 | 6.6 | 3.85 | 4.22 | 4.22 |
| 1480 | O–Al | 1.78 | 25.9 | 2.50 | 2.40 | 2.40 |
| 1690 | O–Al | 1.78 | 25.3 | 2.60 | 2.42 | 2.42 |
| 1900 | O–Al | 1.73 | 23.5 | 2.60 | 2.25 | 2.25 |
| 1480 | O–S | 3.33 | 3.6 | 4.50 | 3.81 | 3.81 |
| 1690 | O–S | 3.28 | 3.7 | 4.40 | 3.87 | 3.87 |
| 1900 | O–S | 3.28 | 3.3 | 4.30 | 3.47 | 3.47 |
| 1900 | O–Cl | 3.23 | 0.9 | 4.25 | 1.35 | 1.35 |
| 1480 | O–Ca | 2.27 | 2.2 | 3.30 | 0.78 | 0.78 |
| 1690 | O–Ca | 2.23 | 2.0 | 3.30 | 0.77 | 0.77 |
| 1900 | O–Ca | 2.27 | 2.5 | 3.45 | 1.01 | 1.01 |
| 1480 | Al–Al | 3.18 | 5.4 | 4.15 | 4.36 | 4.36 |
| 1690 | Al–Al | 3.18 | 5.2 | 3.95 | 4.09 | 4.09 |
| 1900 | Al–Al | 3.18 | 4.3 | 4.20 | 3.93 | 3.93 |
| 1480 | Al–S | 2.23 | 8.0 | 3.05 | 1.58 | 1.58 |
| 1690 | Al–S | 2.23 | 7.3 | 3.05 | 1.55 | 1.55 |
| 1900 | Al–S | 2.23 | 7.7 | 3.15 | 1.64 | 1.64 |
| 1900 | Al–Cl | 2.27 | 0.9 | 2.90 | 0.24 | 0.24 |
| 1480 | Al–Ca | 3.43 | 1.6 | 5.10 | 3.95 | 3.95 |
| 1690 | Al–Ca | 3.43 | 1.6 | 5.35 | 4.50 | 4.50 |
| 1900 | Al–Ca | 3.53 | 1.9 | 5.30 | 4.57 | 4.57 |
| 1480 | S–S | 3.73 | 2.7 | 5.00 | 4.60 | 4.60 |
| 1690 | S–S | 3.68 | 2.3 | 4.95 | 4.18 | 4.18 |
| 1900 | S–S | 3.68 | 2.4 | 5.10 | 4.79 | 4.79 |
| 1480 | S–Cl | 3.78 | 1.6 | 5.00 | 3.84 | 3.84 |
| 1690 | S–Cl | 3.73 | 1.7 | 4.95 | 3.83 | 3.83 |
| 1900 | S–Cl | 3.62 | 1.6 | 5.00 | 3.52 | 3.52 |
| 1480 | S–Ca | 2.73 | 3.9 | 4.15 | 2.65 | 2.65 |
| 1690 | S–Ca | 2.73 | 3.7 | 4.05 | 2.60 | 2.60 |
| 1900 | S–Ca | 2.78 | 3.6 | 3.95 | 2.38 | 2.38 |
| 1690 | Cl–Cl | 3.73 | 2.5 | 5.80 | 8.18 | 8.18 |
| 1480 | Cl–Ca | 2.73 | 5.1 | 4.00 | 3.12 | 3.12 |
| 1690 | Cl–Ca | 2.68 | 4.7 | 4.15 | 3.26 | 3.26 |
| 1900 | Cl–Ca | 2.73 | 4.5 | 4.25 | 3.24 | 3.24 |

## Diffusion

The mean squared displacement of O, in Å²:

| Time (ps) | 1480 K | 1690 K | 1900 K |
| --- | --- | --- | --- |
| 0.1 | 0.27 | 0.33 | 0.39 |
| 0.2 | 0.37 | 0.47 | 0.59 |
| 0.3 | 0.41 | 0.54 | 0.72 |
| 0.4 | 0.43 | 0.60 | 0.82 |
| 0.7 | 0.48 | 0.71 | 1.04 |
| 1.2 | 0.55 | 0.87 | 1.37 |
| 1.9 | 0.64 | 1.09 | 1.82 |
| 3.1 | 0.77 | 1.44 | 2.51 |
| 5.0 | 0.98 | 1.88 | 3.61 |
| 7.5 | 1.28 | 2.37 | 4.96 |
| 10.0 | 1.55 | 2.87 | 6.01 |
| 12.5 | 1.80 | 3.39 | 7.10 |
| 15.0 | 2.13 | 3.87 | 8.21 |
| 17.5 | 2.32 | 4.44 | 9.31 |
| 20.0 | 2.73 | 5.18 | 10.10 |

The mean squared displacement of Al, in Å²:

| Time (ps) | 1480 K | 1690 K | 1900 K |
| --- | --- | --- | --- |
| 0.1 | 0.23 | 0.28 | 0.33 |
| 0.2 | 0.33 | 0.41 | 0.52 |
| 0.3 | 0.38 | 0.49 | 0.65 |
| 0.4 | 0.40 | 0.54 | 0.75 |
| 0.7 | 0.46 | 0.65 | 0.98 |
| 1.2 | 0.54 | 0.82 | 1.32 |
| 1.9 | 0.65 | 1.03 | 1.75 |
| 3.1 | 0.81 | 1.37 | 2.43 |
| 5.0 | 1.07 | 1.81 | 3.61 |
| 7.5 | 1.40 | 2.33 | 5.03 |
| 10.0 | 1.72 | 2.90 | 6.37 |
| 12.5 | 2.02 | 3.52 | 7.50 |
| 15.0 | 2.32 | 4.11 | 8.71 |
| 17.5 | 2.57 | 4.82 | 9.83 |
| 20.0 | 2.83 | 5.60 | 11.20 |

The mean squared displacement of S, in Å²:

| Time (ps) | 1480 K | 1690 K | 1900 K |
| --- | --- | --- | --- |
| 0.1 | 0.38 | 0.45 | 0.51 |
| 0.2 | 0.57 | 0.70 | 0.83 |
| 0.3 | 0.66 | 0.83 | 1.04 |
| 0.4 | 0.71 | 0.93 | 1.20 |
| 0.7 | 0.82 | 1.17 | 1.55 |
| 1.2 | 1.00 | 1.50 | 2.09 |
| 1.9 | 1.19 | 1.92 | 2.73 |
| 3.1 | 1.50 | 2.51 | 3.79 |
| 5.0 | 1.87 | 3.40 | 5.44 |
| 7.5 | 2.35 | 4.44 | 7.45 |
| 10.0 | 2.83 | 5.56 | 9.50 |
| 12.5 | 3.24 | 6.44 | 11.30 |
| 15.0 | 3.74 | 7.58 | 12.92 |
| 17.5 | 4.20 | 8.32 | 14.82 |
| 20.0 | 4.51 | 9.69 | 16.80 |

The mean squared displacement of Cl, in Å²:

| Time (ps) | 1480 K | 1690 K | 1900 K |
| --- | --- | --- | --- |
| 0.1 | 0.59 | 0.67 | 0.77 |
| 0.2 | 1.13 | 1.30 | 1.57 |
| 0.3 | 1.45 | 1.70 | 2.12 |
| 0.4 | 1.68 | 2.00 | 2.59 |
| 0.7 | 2.22 | 2.69 | 3.76 |
| 1.2 | 3.01 | 3.83 | 5.47 |
| 1.9 | 4.03 | 5.24 | 7.85 |
| 3.1 | 5.63 | 7.72 | 11.85 |
| 5.0 | 8.06 | 11.11 | 17.98 |
| 7.5 | 11.24 | 15.68 | 25.32 |
| 10.0 | 14.57 | 19.70 | 32.12 |
| 12.5 | 18.34 | 23.72 | 39.52 |
| 15.0 | 22.17 | 27.18 | 47.33 |
| 17.5 | 25.92 | 30.79 | 53.84 |
| 20.0 | 29.49 | 34.76 | 61.46 |

The mean squared displacement of Ca, in Å²:

| Time (ps) | 1480 K | 1690 K | 1900 K |
| --- | --- | --- | --- |
| 0.1 | 0.46 | 0.54 | 0.60 |
| 0.2 | 0.83 | 1.02 | 1.15 |
| 0.3 | 1.05 | 1.32 | 1.53 |
| 0.4 | 1.21 | 1.56 | 1.85 |
| 0.7 | 1.58 | 2.10 | 2.61 |
| 1.2 | 2.13 | 2.90 | 3.75 |
| 1.9 | 2.80 | 3.89 | 5.26 |
| 3.1 | 3.87 | 5.55 | 7.73 |
| 5.0 | 5.49 | 7.92 | 11.59 |
| 7.5 | 7.64 | 10.90 | 16.03 |
| 10.0 | 10.00 | 13.84 | 19.64 |
| 12.5 | 12.27 | 16.41 | 23.81 |
| 15.0 | 14.72 | 19.33 | 27.79 |
| 17.5 | 16.88 | 21.22 | 31.88 |
| 20.0 | 19.37 | 24.71 | 35.31 |

D is a sixth of the slope between a tenth and four tenths of the run, with an error from resampling the atoms. The table has it in 10⁻⁵ cm²/s, which is a tenth of an Å²/ps.

| Element | 1480 K | 1690 K | 1900 K |
| --- | --- | --- | --- |
| O | under 0.19 ± 0.04 | 0.36 ± 0.04 | 0.72 ± 0.08 |
| Al | under 0.19 ± 0.02 | 0.42 ± 0.04 | 0.83 ± 0.09 |
| S | 0.30 ± 0.04 | 0.68 ± 0.07 | 1.24 ± 0.15 |
| Cl | 2.41 ± 0.29 | 2.59 ± 0.33 | 4.83 ± 0.42 |
| Ca | 1.54 ± 0.20 | 1.82 ± 0.17 | 2.64 ± 0.22 |

At 1480 K some element had moved under 2 Å by the end of that stretch. The melt is then too thick, or too near a glass, for a viscosity from a run this short, and the small values of D are upper limits.

## Viscosity

The viscosity is V/kT times the integral of a shear stress's correlation with itself. Five independent shear stresses were followed, each in two halves of the run, and the error is the standard error of those ten. The table has the integral in mPa s against its upper limit.

| Limit (ps) | 1480 K | 1690 K | 1900 K |
| --- | --- | --- | --- |
| 0.2 | 2.69 ± 0.29 | 2.01 ± 0.10 | 2.05 ± 0.13 |
| 0.4 | 4.08 ± 0.58 | 2.74 ± 0.22 | 2.80 ± 0.25 |
| 0.6 | 5.36 ± 0.89 | 3.36 ± 0.36 | 3.28 ± 0.34 |
| 0.8 | 6.49 ± 1.18 | 3.92 ± 0.51 | 3.58 ± 0.40 |
| 1.0 | 7.43 ± 1.43 | 4.42 ± 0.64 | 3.91 ± 0.46 |
| 1.2 | 8.34 ± 1.70 | 4.88 ± 0.77 | 4.15 ± 0.51 |
| 1.4 | 9.23 ± 1.98 | 5.34 ± 0.88 | 4.26 ± 0.58 |
| 1.6 | 10.21 ± 2.25 | 5.72 ± 0.97 | 4.36 ± 0.64 |
| 1.8 | 11.15 ± 2.53 | 6.08 ± 1.05 | 4.31 ± 0.72 |
| 2.0 | 11.96 ± 2.81 | 6.41 ± 1.15 | 4.25 ± 0.78 |
| 2.2 | 12.73 ± 3.08 | 6.72 ± 1.25 | 4.26 ± 0.84 |
| 2.4 | 13.46 ± 3.35 | 7.14 ± 1.33 | 4.27 ± 0.90 |
| 2.6 | 14.04 ± 3.64 | 7.43 ± 1.42 | 4.25 ± 0.92 |
| 2.8 | 14.60 ± 3.93 | 7.57 ± 1.56 | 4.25 ± 0.95 |
| 3.0 | 15.09 ± 4.24 | 7.82 ± 1.69 | 4.19 ± 0.97 |
| 3.2 | 15.55 ± 4.58 | 7.95 ± 1.84 | 4.04 ± 0.99 |
| 3.4 | 16.13 ± 4.91 | 8.12 ± 1.96 | 3.95 ± 0.98 |
| 3.6 | 16.70 ± 5.23 | 8.27 ± 2.08 | 3.83 ± 0.98 |
| 3.8 | 17.24 ± 5.51 | 8.46 ± 2.20 | 3.89 ± 0.99 |
| 4.0 | 17.76 ± 5.77 | 8.55 ± 2.31 | 3.94 ± 1.00 |

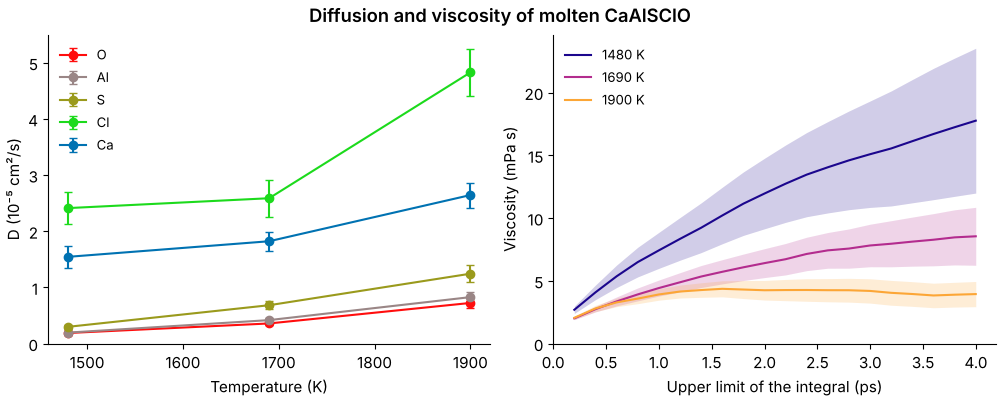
Each element's diffusion coefficient in molten CaAlSClO against temperature (left), and the Green–Kubo integral of its shear stress with its standard error (right). Its noise grows with the limit, so a viscosity is read from the first stretch that rises by under 15%, if there is one, and leaves out any later drift.

Noise grows with the limit, so the value taken is the mean over the first stretch, from 0.6, 1, 1.4 or 2 ps to twice that, in which the integral rises by under 15%. Half that stretch's change is added to its error in quadrature. Failing such a stretch the last is used, and gives only a lower limit if the rise is larger than the error. At 1480 K it is not resolved. At 1690 K it is 7.68 ± 2.01 mPa s, from 2 to 4 ps. At 1900 K it is 4.21 ± 0.64 mPa s, from 1 to 2 ps.
